# Fermi surface and conduction: Ga2Ir3Pb3O12, polymorph F1

The bands are VASP's, in r²SCAN, with a Hubbard U where the polymorph has one.

The nominal charges in Ga2Ir3Pb3O12 are Ga +3, Ir +4, Pb +2 and O -2.

## Fermi surface and conduction of Ga2Ir3Pb3O12 (F1)

The values are those of state F1-1, which stands for the polymorph.

The cell, in Å, is the one relaxed in r²SCAN+rVV10, with 20 atoms. Tensors are in its Cartesian frame.

```
    5.6236     0.0080     0.0008
   -1.8697     6.9942     0.0089
   -0.4657    -3.7646     6.1982
```

The density was found in r²SCAN, in VASP, with plane waves to 500 eV on a 6×6×5 mesh. 3 atoms start with a moment (parallel, which needn't be the lowest order), and on the density's mesh the cell ends with 0.03 μB. The moments are kept fully ordered at every temperature. The levels were then calculated on a 14×12×12 mesh, at 1012 distinct points, and BoltzTraP2's Fourier series carried them to a 99×81×77 one. All that took 7410 s on 16 CPUs (AMD EPYC). These are the levels of the 8 bands that come nearest to the Fermi level, in eV from VASP's value of it, at the 120 points where one is nearest.

| k | Band 97↑ | Band 98↑ | Band 99↑ | Band 100↑ | Band 97↓ | Band 98↓ | Band 99↓ | Band 100↓ |
| --- | --- | --- | --- | --- | --- | --- | --- | --- |
| (0.214, 0.417, 0) | −0.565 | −0.417 | 0.000 | 0.364 | −0.569 | −0.425 | −0.010 | 0.357 |
| (−0.214, 0.333, 0.083) | −0.645 | −0.484 | 0.013 | 0.468 | −0.650 | −0.490 | 0.000 | 0.462 |
| (0.071, −0.083, 0.083) | −0.674 | −0.551 | 0.015 | 0.835 | −0.677 | −0.556 | 0.000 | 0.828 |
| (0, 0, 0.333) | −0.678 | −0.477 | 0.014 | 0.423 | −0.681 | −0.483 | 0.000 | 0.416 |
| (0.286, 0, 0.417) | −0.687 | −0.364 | 0.008 | 0.300 | −0.692 | −0.372 | 0.000 | 0.290 |
| (−0.214, 0, 0.417) | −0.661 | −0.487 | 0.013 | 0.356 | −0.665 | −0.494 | 0.000 | 0.350 |
| (−0.143, −0.083, 0.417) | −0.663 | −0.519 | 0.015 | 0.375 | −0.667 | −0.526 | 0.000 | 0.369 |
| (0.071, 0.417, 0) | −0.585 | −0.368 | 0.012 | 0.348 | −0.589 | −0.375 | 0.001 | 0.341 |
| (0.357, 0.417, 0) | −0.550 | −0.449 | −0.001 | 0.385 | −0.555 | −0.456 | −0.011 | 0.377 |
| (0.429, 0.417, 0) | −0.575 | −0.448 | −0.001 | 0.397 | −0.580 | −0.456 | −0.011 | 0.389 |
| (0.071, −0.167, 0.083) | −0.662 | −0.532 | 0.015 | 0.793 | −0.665 | −0.536 | 0.001 | 0.786 |
| (0, −0.083, 0.083) | −0.662 | −0.544 | 0.015 | 0.847 | −0.665 | −0.548 | 0.001 | 0.841 |
| (0.143, −0.333, 0.167) | −0.660 | −0.499 | −0.001 | 0.598 | −0.665 | −0.502 | −0.014 | 0.591 |
| (0, −0.167, 0.167) | −0.650 | −0.537 | −0.001 | 0.768 | −0.654 | −0.541 | −0.015 | 0.761 |
| (0, −0.083, 0.167) | −0.665 | −0.544 | 0.001 | 0.791 | −0.668 | −0.549 | −0.013 | 0.784 |
| (0.071, −0.083, 0.167) | −0.667 | −0.554 | 0.001 | 0.774 | −0.670 | −0.559 | −0.014 | 0.767 |
| (0.143, −0.083, 0.167) | −0.689 | −0.566 | 0.015 | 0.742 | −0.693 | −0.570 | 0.001 | 0.735 |
| (0.214, −0.167, 0.25) | −0.697 | −0.579 | 0.001 | 0.635 | −0.701 | −0.583 | −0.012 | 0.628 |
| (0, −0.417, 0.417) | −0.681 | −0.446 | −0.001 | 0.336 | −0.686 | −0.451 | −0.012 | 0.329 |
| (0.143, −0.083, 0.417) | −0.642 | −0.464 | −0.001 | 0.309 | −0.645 | −0.472 | −0.012 | 0.301 |
| (0.143, 0.417, 0) | −0.584 | −0.388 | 0.008 | 0.354 | −0.589 | −0.395 | −0.002 | 0.346 |
| (0.286, −0.25, 0.167) | −0.692 | −0.583 | 0.011 | 0.650 | −0.696 | −0.586 | −0.002 | 0.642 |
| (0, −0.417, 0.25) | −0.646 | −0.450 | −0.002 | 0.424 | −0.651 | −0.454 | −0.014 | 0.417 |
| (0.429, −0.417, 0.25) | −0.701 | −0.497 | 0.002 | 0.456 | −0.706 | −0.501 | −0.009 | 0.447 |
| (0.214, −0.167, 0.333) | −0.684 | −0.564 | 0.010 | 0.509 | −0.688 | −0.569 | −0.002 | 0.501 |
| (−0.071, 0.5, 0.417) | −0.670 | −0.466 | 0.002 | 0.276 | −0.677 | −0.471 | −0.007 | 0.269 |
| (−0.429, −0.417, 0.417) | −0.629 | −0.436 | 0.002 | 0.368 | −0.634 | −0.440 | −0.007 | 0.359 |
| (0.214, −0.167, 0.417) | −0.682 | −0.522 | 0.002 | 0.370 | −0.687 | −0.529 | −0.009 | 0.362 |
| (0.071, 0.417, 0.5) | −0.671 | −0.477 | 0.009 | 0.277 | −0.679 | −0.482 | −0.002 | 0.271 |
| (0.071, 0.5, 0.5) | −0.667 | −0.460 | 0.007 | 0.278 | −0.673 | −0.465 | −0.002 | 0.270 |
| (−0.357, 0.333, 0.083) | −0.688 | −0.496 | 0.010 | 0.475 | −0.694 | −0.503 | −0.003 | 0.468 |
| (0.429, −0.417, 0.083) | −0.608 | −0.527 | 0.014 | 0.453 | −0.612 | −0.534 | 0.003 | 0.445 |
| (0, 0, 0.167) | −0.675 | −0.521 | 0.018 | 0.754 | −0.678 | −0.525 | 0.003 | 0.747 |
| (0.214, −0.333, 0.167) | −0.670 | −0.535 | −0.003 | 0.601 | −0.674 | −0.539 | −0.015 | 0.594 |
| (0, −0.25, 0.167) | −0.640 | −0.501 | 0.010 | 0.687 | −0.644 | −0.504 | −0.003 | 0.681 |
| (0, −0.333, 0.25) | −0.655 | −0.464 | −0.003 | 0.546 | −0.659 | −0.467 | −0.016 | 0.539 |
| (0.357, −0.333, 0.25) | −0.676 | −0.548 | 0.008 | 0.532 | −0.681 | −0.552 | −0.003 | 0.524 |
| (−0.071, −0.167, 0.333) | −0.680 | −0.532 | −0.003 | 0.557 | −0.684 | −0.537 | −0.017 | 0.551 |
| (−0.357, −0.417, 0.417) | −0.653 | −0.466 | 0.012 | 0.367 | −0.658 | −0.470 | 0.003 | 0.358 |
| (0.429, −0.333, 0.417) | −0.634 | −0.474 | 0.013 | 0.385 | −0.641 | −0.477 | 0.003 | 0.376 |
| (−0.071, −0.333, 0.417) | −0.681 | −0.499 | 0.015 | 0.377 | −0.686 | −0.503 | 0.003 | 0.371 |
| (0.143, 0.417, 0.5) | −0.662 | −0.503 | 0.003 | 0.304 | −0.668 | −0.508 | −0.007 | 0.297 |
| (0.286, 0.417, 0) | −0.540 | −0.445 | −0.004 | 0.375 | −0.544 | −0.453 | −0.014 | 0.367 |
| (−0.286, 0.333, 0.083) | −0.673 | −0.497 | 0.009 | 0.480 | −0.678 | −0.504 | −0.004 | 0.473 |
| (0.143, −0.167, 0.083) | −0.687 | −0.553 | 0.018 | 0.774 | −0.691 | −0.557 | 0.004 | 0.768 |
| (0.071, −0.417, 0.167) | −0.605 | −0.457 | 0.004 | 0.449 | −0.611 | −0.462 | −0.008 | 0.443 |
| (0.357, −0.417, 0.167) | −0.620 | −0.586 | −0.004 | 0.490 | −0.624 | −0.592 | −0.015 | 0.482 |
| (0.071, −0.333, 0.167) | −0.645 | −0.470 | 0.009 | 0.583 | −0.650 | −0.474 | −0.004 | 0.577 |
| (0.286, −0.25, 0.25) | −0.683 | −0.581 | −0.004 | 0.601 | −0.687 | −0.585 | −0.017 | 0.593 |
| (−0.071, −0.167, 0.25) | −0.668 | −0.555 | 0.009 | 0.682 | −0.671 | −0.559 | −0.004 | 0.675 |
| (0.143, −0.083, 0.25) | −0.667 | −0.556 | 0.018 | 0.628 | −0.670 | −0.561 | 0.004 | 0.621 |
| (−0.071, −0.083, 0.25) | −0.682 | −0.538 | 0.010 | 0.684 | −0.686 | −0.543 | −0.004 | 0.678 |
| (0.5, −0.417, 0.333) | −0.663 | −0.435 | 0.005 | 0.403 | −0.669 | −0.439 | −0.004 | 0.394 |
| (0.071, −0.083, 0.333) | −0.657 | −0.498 | −0.004 | 0.494 | −0.661 | −0.504 | −0.018 | 0.487 |
| (0, 0.5, 0.417) | −0.676 | −0.447 | −0.004 | 0.277 | −0.685 | −0.452 | −0.014 | 0.271 |
| (0, 0, 0.083) | −0.668 | −0.538 | 0.019 | 0.844 | −0.671 | −0.543 | 0.005 | 0.837 |
| (0.286, −0.333, 0.167) | −0.669 | −0.570 | 0.008 | 0.588 | −0.674 | −0.574 | −0.005 | 0.580 |
| (−0.071, −0.083, 0.167) | −0.673 | −0.557 | 0.020 | 0.789 | −0.677 | −0.562 | 0.005 | 0.782 |
| (0.071, −0.083, 0.25) | −0.664 | −0.531 | −0.005 | 0.657 | −0.668 | −0.536 | −0.020 | 0.650 |
| (−0.071, 0, 0.333) | −0.696 | −0.489 | 0.020 | 0.450 | −0.700 | −0.495 | 0.005 | 0.443 |
| (0, 0.083, 0.333) | −0.648 | −0.486 | 0.008 | 0.312 | −0.652 | −0.493 | −0.005 | 0.305 |
| (−0.071, 0.083, 0.333) | −0.675 | −0.491 | 0.005 | 0.344 | −0.680 | −0.498 | −0.009 | 0.338 |
| (0, 0.417, 0) | −0.582 | −0.356 | 0.006 | 0.355 | −0.586 | −0.363 | −0.006 | 0.348 |
| (0.143, −0.417, 0.083) | −0.575 | −0.456 | 0.006 | 0.450 | −0.581 | −0.461 | −0.007 | 0.444 |
| (0.214, −0.417, 0.083) | −0.592 | −0.481 | −0.006 | 0.473 | −0.597 | −0.487 | −0.019 | 0.467 |
| (0.357, −0.417, 0.083) | −0.637 | −0.503 | −0.006 | 0.475 | −0.641 | −0.510 | −0.017 | 0.468 |
| (0.214, −0.167, 0.167) | −0.712 | −0.577 | 0.006 | 0.714 | −0.715 | −0.581 | −0.007 | 0.707 |
| (−0.143, 0.083, 0.333) | −0.673 | −0.532 | 0.020 | 0.383 | −0.678 | −0.538 | 0.006 | 0.377 |
| (0.286, −0.25, 0.333) | −0.678 | −0.567 | −0.006 | 0.510 | −0.682 | −0.571 | −0.017 | 0.502 |
| (−0.071, −0.25, 0.333) | −0.674 | −0.528 | 0.007 | 0.535 | −0.678 | −0.532 | −0.006 | 0.528 |
| (0, 0, 0) | −0.670 | −0.541 | 0.022 | 0.874 | −0.672 | −0.546 | 0.007 | 0.868 |
| (−0.143, 0.333, 0.083) | −0.635 | −0.447 | 0.021 | 0.442 | −0.640 | −0.453 | 0.007 | 0.435 |
| (0.071, −0.417, 0.083) | −0.570 | −0.428 | 0.020 | 0.421 | −0.576 | −0.434 | 0.007 | 0.415 |
| (0.071, −0.25, 0.167) | −0.654 | −0.505 | −0.007 | 0.698 | −0.658 | −0.508 | −0.020 | 0.691 |
| (0.214, −0.25, 0.167) | −0.687 | −0.560 | −0.007 | 0.680 | −0.690 | −0.563 | −0.020 | 0.673 |
| (0, 0, 0.25) | −0.688 | −0.498 | 0.022 | 0.608 | −0.691 | −0.503 | 0.007 | 0.602 |
| (0.357, −0.333, 0.333) | −0.662 | −0.516 | −0.007 | 0.475 | −0.667 | −0.520 | −0.017 | 0.466 |
| (−0.071, −0.083, 0.333) | −0.691 | −0.506 | 0.007 | 0.528 | −0.695 | −0.511 | −0.008 | 0.521 |
| (−0.071, 0.417, 0) | −0.579 | −0.360 | −0.008 | 0.378 | −0.584 | −0.367 | −0.020 | 0.371 |
| (0, −0.167, 0.083) | −0.645 | −0.525 | 0.022 | 0.791 | −0.649 | −0.528 | 0.008 | 0.784 |
| (0.429, −0.417, 0.167) | −0.660 | −0.549 | 0.019 | 0.463 | −0.666 | −0.553 | 0.008 | 0.455 |
| (0.143, −0.167, 0.167) | −0.682 | −0.565 | −0.008 | 0.746 | −0.685 | −0.569 | −0.021 | 0.739 |
| (0, −0.083, 0.25) | −0.679 | −0.516 | −0.008 | 0.676 | −0.682 | −0.520 | −0.023 | 0.669 |
| (0.5, 0.167, 0.5) | −0.713 | −0.479 | −0.008 | 0.394 | −0.720 | −0.487 | −0.018 | 0.385 |
| (0, −0.417, 0.167) | −0.592 | −0.460 | 0.022 | 0.423 | −0.598 | −0.465 | 0.009 | 0.417 |
| (−0.071, −0.25, 0.25) | −0.658 | −0.533 | 0.022 | 0.624 | −0.662 | −0.537 | 0.009 | 0.618 |
| (0, −0.417, 0.333) | −0.674 | −0.442 | −0.009 | 0.393 | −0.678 | −0.447 | −0.021 | 0.386 |
| (−0.429, −0.417, 0.333) | −0.679 | −0.436 | 0.019 | 0.390 | −0.685 | −0.440 | 0.009 | 0.381 |
| (−0.071, −0.25, 0.417) | −0.679 | −0.514 | −0.009 | 0.409 | −0.684 | −0.519 | −0.022 | 0.403 |
| (0.214, 0.333, 0.5) | −0.682 | −0.563 | −0.009 | 0.345 | −0.688 | −0.569 | −0.019 | 0.337 |
| (0, 0.417, 0.5) | −0.670 | −0.455 | −0.009 | 0.276 | −0.678 | −0.460 | −0.019 | 0.269 |
| (0.071, −0.167, 0.167) | −0.660 | −0.547 | −0.010 | 0.764 | −0.664 | −0.551 | −0.024 | 0.757 |
| (0.214, 0, 0.417) | −0.672 | −0.380 | −0.010 | 0.272 | −0.676 | −0.389 | −0.018 | 0.262 |
| (0.5, −0.417, 0.417) | −0.615 | −0.424 | −0.010 | 0.372 | −0.621 | −0.429 | −0.019 | 0.363 |
| (−0.143, −0.167, 0.417) | −0.673 | −0.566 | 0.024 | 0.412 | −0.677 | −0.572 | 0.010 | 0.406 |
| (0.143, 0.333, 0.5) | −0.675 | −0.541 | −0.010 | 0.312 | −0.682 | −0.547 | −0.020 | 0.305 |
| (0, 0.5, 0.5) | −0.681 | −0.449 | 0.020 | 0.262 | −0.688 | −0.454 | 0.010 | 0.255 |
| (0.5, 0.417, 0) | −0.605 | −0.446 | −0.011 | 0.415 | −0.610 | −0.454 | −0.021 | 0.407 |
| (0.143, −0.417, 0.167) | −0.617 | −0.485 | −0.011 | 0.478 | −0.624 | −0.489 | −0.023 | 0.471 |
| (0.143, −0.25, 0.167) | −0.671 | −0.532 | −0.011 | 0.696 | −0.675 | −0.535 | −0.025 | 0.689 |
| (0.5, −0.417, 0.25) | −0.727 | −0.460 | 0.021 | 0.427 | −0.734 | −0.464 | 0.011 | 0.419 |
| (0, −0.083, 0.333) | −0.686 | −0.481 | −0.011 | 0.512 | −0.690 | −0.486 | −0.026 | 0.506 |
| (−0.143, 0.5, 0.417) | −0.656 | −0.485 | −0.011 | 0.297 | −0.662 | −0.490 | −0.021 | 0.290 |
| (0.429, 0.25, 0.5) | −0.670 | −0.578 | −0.011 | 0.401 | −0.678 | −0.584 | −0.021 | 0.392 |
| (0.5, 0.25, 0.5) | −0.676 | −0.527 | −0.011 | 0.388 | −0.684 | −0.533 | −0.019 | 0.379 |
| (0, 0.083, 0) | −0.662 | −0.531 | 0.027 | 0.845 | −0.665 | −0.535 | 0.012 | 0.838 |
| (0.071, 0, 0.083) | −0.673 | −0.546 | 0.026 | 0.820 | −0.676 | −0.550 | 0.012 | 0.814 |
| (0.143, −0.083, 0.083) | −0.706 | −0.561 | 0.026 | 0.802 | −0.709 | −0.566 | 0.012 | 0.795 |
| (−0.071, 0, 0.167) | −0.685 | −0.532 | 0.027 | 0.766 | −0.689 | −0.537 | 0.012 | 0.759 |
| (−0.143, 0, 0.417) | −0.655 | −0.466 | −0.012 | 0.315 | −0.659 | −0.473 | −0.026 | 0.309 |
| (−0.429, 0.167, 0.5) | −0.751 | −0.444 | −0.012 | 0.374 | −0.757 | −0.452 | −0.021 | 0.364 |
| (−0.429, 0.333, 0.083) | −0.664 | −0.505 | 0.024 | 0.451 | −0.669 | −0.512 | 0.013 | 0.444 |
| (0.286, −0.417, 0.083) | −0.624 | −0.489 | −0.013 | 0.483 | −0.629 | −0.495 | −0.024 | 0.476 |
| (0.214, −0.167, 0.083) | −0.719 | −0.568 | 0.026 | 0.741 | −0.723 | −0.572 | 0.013 | 0.735 |
| (0.071, 0, 0.167) | −0.661 | −0.538 | 0.028 | 0.726 | −0.665 | −0.542 | 0.013 | 0.720 |
| (−0.071, −0.167, 0.167) | −0.656 | −0.556 | 0.027 | 0.753 | −0.659 | −0.559 | 0.013 | 0.746 |
| (−0.071, 0, 0.25) | −0.700 | −0.510 | 0.029 | 0.630 | −0.704 | −0.515 | 0.013 | 0.623 |
| (−0.071, −0.333, 0.333) | −0.676 | −0.498 | 0.025 | 0.466 | −0.680 | −0.502 | 0.013 | 0.460 |
| (0.286, −0.25, 0.417) | −0.674 | −0.541 | −0.013 | 0.403 | −0.679 | −0.546 | −0.023 | 0.394 |
| (0.286, 0.25, 0.5) | −0.698 | −0.609 | −0.013 | 0.380 | −0.705 | −0.616 | −0.024 | 0.372 |

For the density VASP printed:

```
       N       E                     dE             d eps       ncg     rms          rms(c)
DAV:   1     0.408855840775E+04    0.40886E+04   -0.94488E+04 62764   0.255E+03
DAV:   2     0.617187160758E+03   -0.34714E+04   -0.32212E+04 57872   0.103E+03
DAV:   3    -0.364288730512E+03   -0.98148E+03   -0.91044E+03 58272   0.518E+02
DAV:   4    -0.542577583320E+03   -0.17829E+03   -0.17221E+03 81176   0.281E+02
DAV:   5    -0.552194493286E+03   -0.96169E+01   -0.92179E+01 81408   0.631E+01
DAV:   6    -0.552703418847E+03   -0.50893E+00   -0.49465E+00 89984   0.126E+01    0.968E+01
DAV:   7    -0.448724990275E+03    0.10398E+03   -0.49541E+01 73504   0.420E+01    0.740E+01
DAV:   8    -0.447059737441E+03    0.16653E+01   -0.39545E+01 87104   0.278E+01    0.558E+01
DAV:   9    -0.446728942146E+03    0.33080E+00   -0.29777E+00 73032   0.985E+00    0.433E+01
DAV:  10    -0.447481669106E+03   -0.75273E+00   -0.44141E+00 79072   0.138E+01    0.132E+01
DAV:  11    -0.446900507189E+03    0.58116E+00   -0.13237E+01 73160   0.952E+00    0.713E+00
DAV:  12    -0.446773414384E+03    0.12709E+00   -0.48911E-01 75968   0.397E+00    0.524E+00
DAV:  13    -0.446643843426E+03    0.12957E+00   -0.22027E-01 85544   0.310E+00    0.229E+00
DAV:  14    -0.446641992452E+03    0.18510E-02   -0.50195E-02 76680   0.104E+00    0.176E+00
DAV:  15    -0.446635384119E+03    0.66083E-02   -0.11719E-02 88152   0.741E-01    0.126E+00
DAV:  16    -0.446634797899E+03    0.58622E-03   -0.42888E-03 85728   0.504E-01    0.791E-01
DAV:  17    -0.446634666182E+03    0.13172E-03   -0.13692E-03 75000   0.311E-01    0.436E-01
DAV:  18    -0.446633899928E+03    0.76625E-03   -0.26887E-03 73128   0.207E-01    0.183E-01
DAV:  19    -0.446633897975E+03    0.19526E-05   -0.51033E-04 65536   0.191E-01    0.116E-01
DAV:  20    -0.446633739590E+03    0.15839E-03   -0.15070E-04 41400   0.944E-02    0.668E-02
DAV:  21    -0.446633775137E+03   -0.35547E-04   -0.90518E-05 38480   0.725E-02    0.500E-02
DAV:  22    -0.446633755017E+03    0.20120E-04   -0.37931E-05 38056   0.549E-02    0.373E-02
DAV:  23    -0.446633751642E+03    0.33757E-05   -0.21520E-05 37400   0.449E-02
   1 F= -.44663375E+03 E0= -.44661999E+03  d E =-.275241E-01  mag=    -0.0330
```

### The Fermi surface

Counting the electrons on the fine mesh at 300 K puts the Fermi level +3 meV from VASP's. The sheets are:

| Band | Share of the zone filled | States per eV and cell | Speed (10⁶ m/s) | Width (eV) |
| --- | --- | --- | --- | --- |
| 99↑ | 0.480 | 3.18 | 0.17 | 0.53 |
| 99↓ | 0.520 | 3.31 | 0.16 | 0.53 |

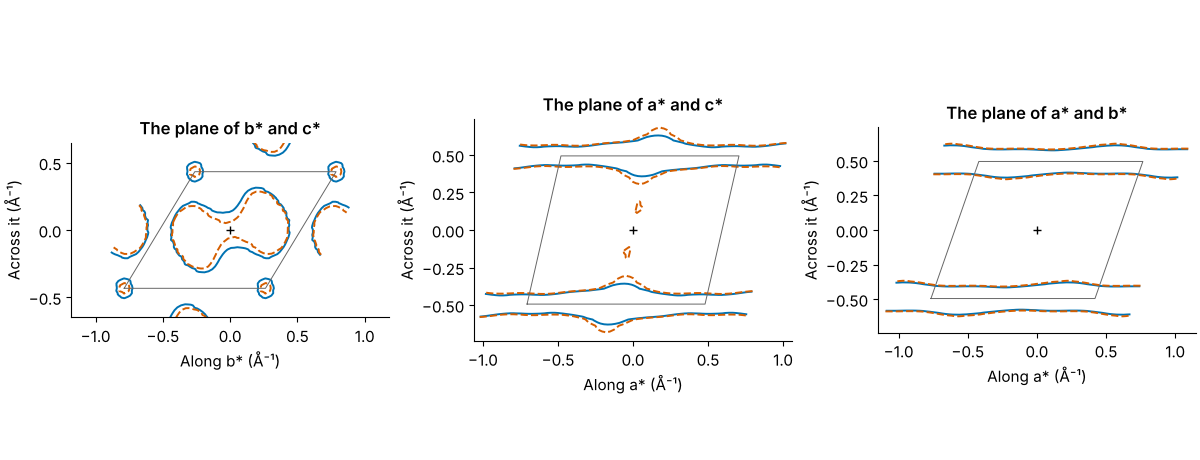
The Fermi surface of Ga2Ir3Pb3O12 (F1), cut by three planes through Γ, which the cross marks. The grey outline is one cell of the reciprocal lattice, whose a*, b* and c* lie along the Cartesian directions (0.94, 0.25, 0.22), (0.00, 0.85, 0.52) and (0.00, 0.00, 1.00). Colours tell the bands apart. Dashed lines are those of spin ↓.

### Conduction

With one time τ between collisions, σ/τ = e² ∑ vv (−∂f/∂E) over a unit volume. At 300 K, in 10¹⁹ S/(m s), it is:

```
    1.138    -0.899    -1.386
   -0.899     4.920     0.639
   -1.386     0.639     5.121
```

Each principal value gives a plasma energy ħ√(σ/τε₀). With one free path λ instead, σ/λ is the same sum with each term over its speed. In 10¹⁴ S/m² it is:

```
    0.820    -0.278    -0.506
   -0.278     2.684     0.069
   -0.506     0.069     2.453
```

2 bands cross the Fermi level, with 0.32 states per eV and atom and a root mean square speed of 0.16×10⁶ m/s. The unscreened plasma energies along the principal axes are 0.54, 1.5 and 1.7 eV. The product of the resistivity and the free path is 50×10⁻¹⁶ Ω m², the inverse of the mean σ/λ, which is for grains side by side.

| T (K) | Fermi level (meV) | States per eV and atom | σ/τ (S/(m s)) | σ/τ on the coarser mesh | S (μV/K) | S on the coarser mesh |
| --- | --- | --- | --- | --- | --- | --- |
| 300 | +3 | 0.325 | 3.73×10¹⁹ | 3.59×10¹⁹ | +34.8 | +24.5 |
| 600 | 0 | 0.280 | 3.35×10¹⁹ | 3.12×10¹⁹ | +42.3 | +30.8 |
| 900 | −4 | 0.246 | 2.98×10¹⁹ | 2.73×10¹⁹ | +35.7 | +24.6 |

### Limits

With the bands that adjoin them, those at the Fermi level span at least 1.9 eV. A large cell folds its bands, so one band's width doesn't show that the electrons are localised. Spin–orbit coupling, which is strong on Ir and Pb, may split bands and reshape the sheets. A mesh twice as coarse, on the same density, changes the mean σ/τ by 4%, and a Fourier series smooths the places where bands cross. Spin–orbit coupling is left out. The time between collisions wasn't calculated, since that needs the coupling to phonons, so no resistivity is predicted. One time for all carriers often gives a metal's Seebeck coefficient the wrong sign.
